# The search for the structures of Si4SnPbO12

The nominal charges in Si4SnPbO12 are Si +4, Sn +4, Pb +4 and O -2. A search relaxed 31366 starts, in cells of up to 54 atoms, and found 2643 distinct states, numbered from the lowest. These energies come from a learned interatomic potential, not from DFT, and are for static structures at zero pressure. They are in meV per atom above the lowest state. A structure is given by its space group, its conventional cell in Å and degrees, and one atom of each site, with its Wyckoff position and fractional coordinates. Wave vectors and meshes refer to the primitive cell that was calculated, which isn't always the one printed. An atom's neighbours are those within 1.2 times the distance of its nearest, with each distance scaled by the two atoms' covalent radii, and any within the sum of those radii.

## The course of the search

Of the states, 33 lie within 5 meV/atom of the lowest, 36 within 10, 50 within 25, 168 within 50 and 921 within 100. After the first search, 3 more lineages each began from starts of their own, and then all were merged. Before the merger the first search ended at 0.0 meV/atom, and the others at 0.0, 0.0 and 0.0. Of the single starts from known types or random cells, 53 relaxed straight to the lowest state, or were merged with one that did; a search can also get there by changing other states. Within 50 meV/atom of it, starts reached 165 states, 65 of them only once and 14 twice. By the Chao1 estimate about 139 more in that range were missed.

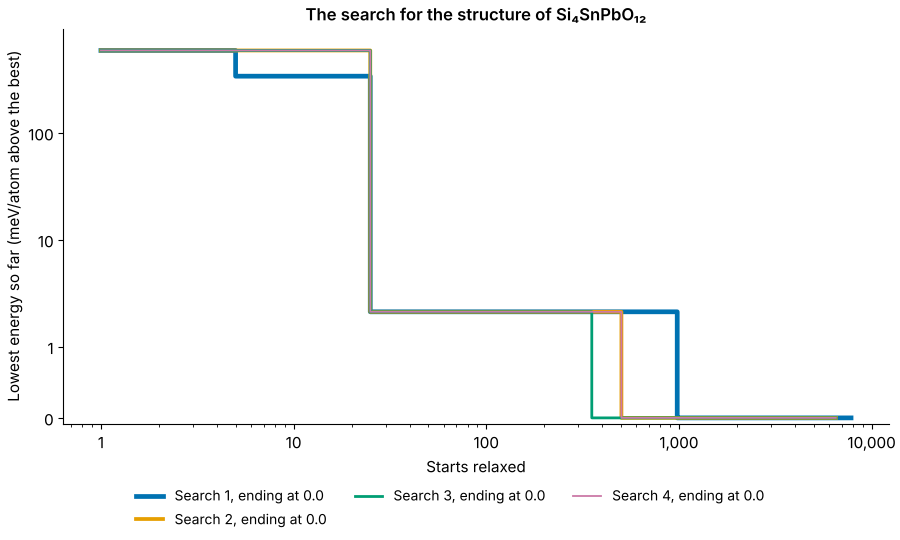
The lowest energy against the number of starts in 4 independent searches, which ended at 0.0, 0.0, 0.0 and 0.0 meV/atom above the lowest state. They were then merged, and 3,960 more starts, not shown, found nothing lower. The energy axis is linear up to 1 meV/atom and logarithmic above.

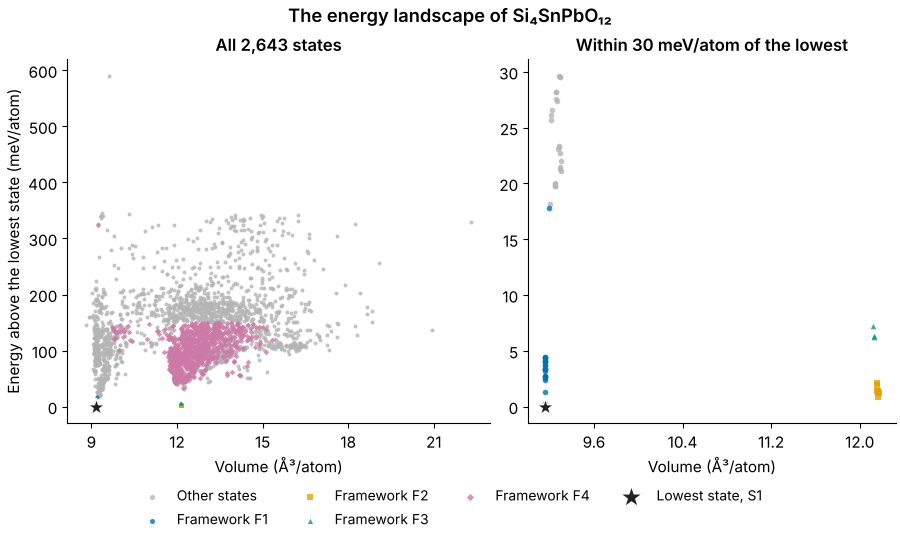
The energy and volume of the 2,643 states that the search relaxed fully, of which 60 lie within 30 meV/atom of the lowest. The lowest, S1, has space group P-31m and 9.16 Å³/atom. Only the lower starts were followed to the end, so high states are under-counted. A framework's colour marks any state that loosely matches its geometry, in a cell of any size.

## The low-lying structures

S1, with 18 atoms in the cell that was calculated:
P-31m; a 4.648, b 4.648, c 8.812, α 90.0, β 90.0, γ 120.0
Si 4h 0.333 0.667 0.754
Sn 1a 0.000 0.000 0.000
Pb 1b 0.000 0.000 0.500
O 6k 0.360 0.000 0.863
O 6k 0.000 0.372 0.355
Si has 6 O at 1.76–1.77 Å; Sn has 6 O at 2.06 Å; Pb has 6 O at 2.15 Å.
Volume 9.16 Å³/atom. Energy 0.0 meV/atom.
By those neighbours, the Si polyhedra share edges with one another and form sheets; no two Sn share an anion; no two Pb share an anion. All the bonds between cations and anions together form a three-dimensional network.

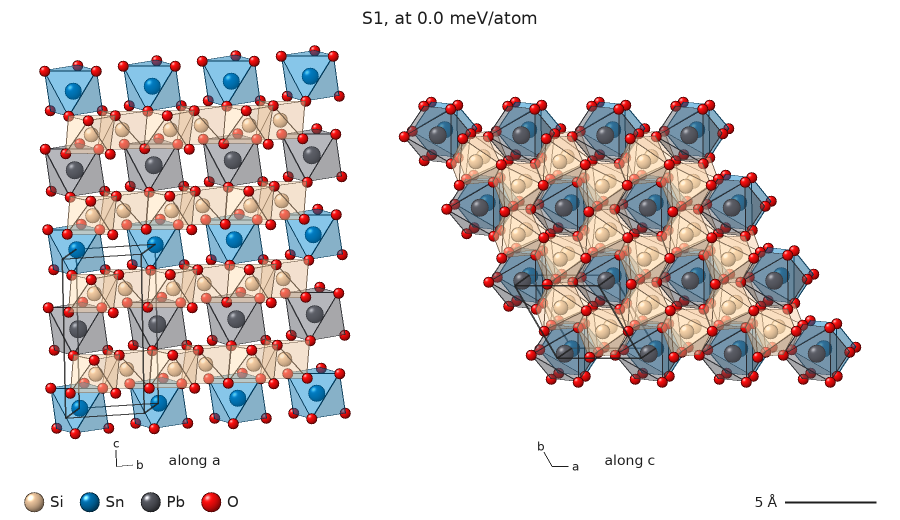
S1, at 0.0 meV/atom, seen along a (left) and along c (right), with its conventional cell outlined. Polyhedra are drawn round Si, Sn and Pb.

S2, with 54 atoms in the cell that was calculated:
P31m; a 4.648, b 4.648, c 26.444, α 90.0, β 90.0, γ 120.0
Si 2b 0.667 0.333 0.917
Si 2b 0.667 0.333 0.086
Si 2b 0.667 0.333 0.250
Si 2b 0.667 0.333 0.413
Si 2b 0.667 0.333 0.583
Si 2b 0.667 0.333 0.753
Sn 1a 0.000 0.000 0.835
Sn 1a 0.000 0.000 0.331
Sn 1a 0.000 0.000 0.168
Pb 1a 0.000 0.000 0.001
Pb 1a 0.000 0.000 0.668
Pb 1a 0.000 0.000 0.498
O 3c 0.372 0.372 0.953
O 3c 0.000 0.640 0.122
O 3c 0.000 0.360 0.880
O 3c 0.000 0.372 0.050
O 3c 0.362 0.362 0.286
O 3c 0.000 0.628 0.450
O 3c 0.000 0.362 0.213
O 3c 0.000 0.360 0.377
O 3c 0.370 0.370 0.620
O 3c 0.628 0.628 0.716
O 3c 0.640 0.000 0.789
O 3c 0.000 0.370 0.547
Si has 6 O at 1.76–1.77 Å; Sn has 6 O at 2.06–2.07 Å; Pb has 6 O at 2.15 Å.
Volume 9.16 Å³/atom. Energy +0.1 meV/atom.
By those neighbours, the Si polyhedra share edges with one another and form sheets; no two Sn share an anion; no two Pb share an anion. All the bonds between cations and anions together form a three-dimensional network.

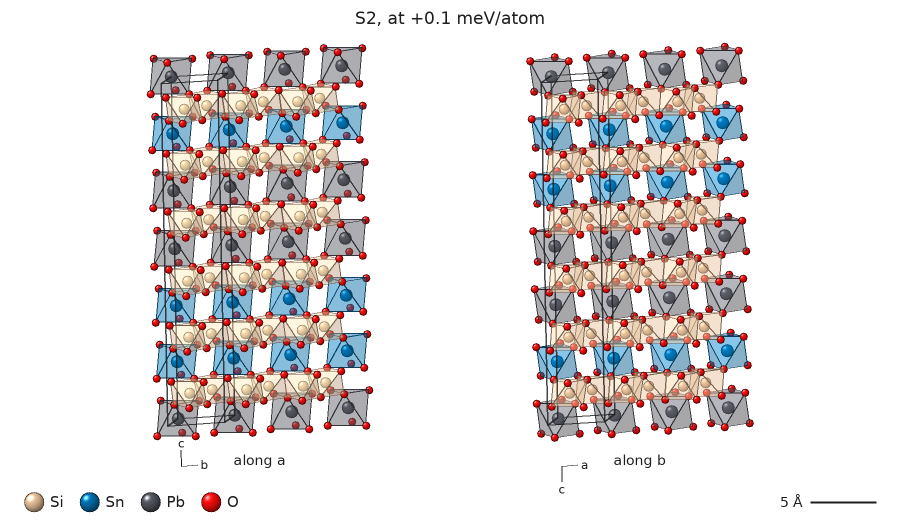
S2, at +0.1 meV/atom, seen along a (left) and along b (right), with its conventional cell outlined. Polyhedra are drawn round Si, Sn and Pb.

S3, with 36 atoms in the cell that was calculated:
P-31m; a 4.648, b 4.648, c 17.630, α 90.0, β 90.0, γ 120.0
Si 2d 0.333 0.667 0.500
Si 4h 0.667 0.333 0.245
Si 2c 0.333 0.667 0.000
Sn 2e 0.000 0.000 0.123
Pb 2e 0.000 0.000 0.372
O 6k 0.370 0.000 0.555
O 6k 0.000 0.372 0.300
O 6k 0.640 0.000 0.191
O 6k 0.362 0.000 0.054
Si has 6 O at 1.76–1.77 Å; Sn has 6 O at 2.06–2.07 Å; Pb has 6 O at 2.15 Å.
Volume 9.16 Å³/atom. Energy +0.2 meV/atom.
By those neighbours, the Si polyhedra share edges with one another and form sheets; no two Sn share an anion; no two Pb share an anion. All the bonds between cations and anions together form a three-dimensional network.

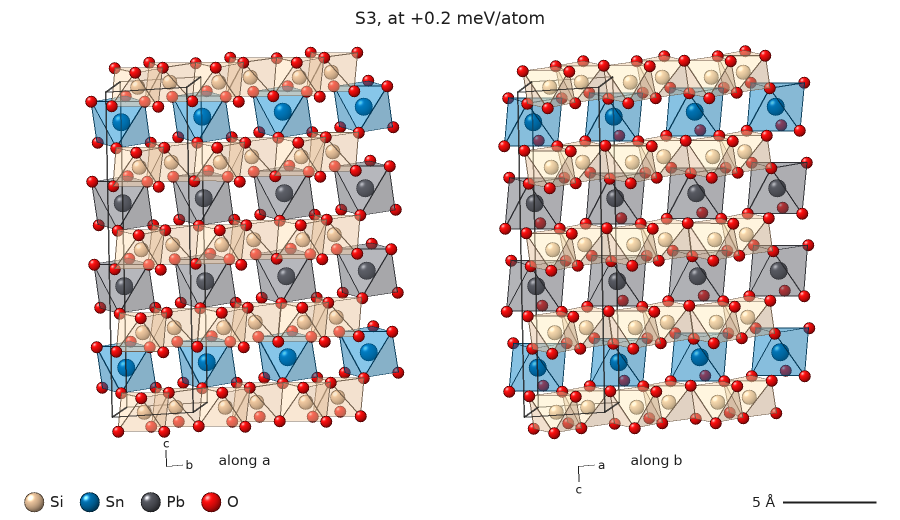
S3, at +0.2 meV/atom, seen along a (left) and along b (right), with its conventional cell outlined. Polyhedra are drawn round Si, Sn and Pb.

S4, with 54 atoms in the cell that was calculated:
P-31m; a 4.647, b 4.647, c 26.449, α 90.0, β 90.0, γ 120.0
Si 4h 0.667 0.333 0.918
Si 4h 0.667 0.333 0.245
Si 4h 0.667 0.333 0.415
Sn 1a 0.000 0.000 0.000
Sn 2e 0.000 0.000 0.837
Pb 2e 0.000 0.000 0.330
Pb 1b 0.000 0.000 0.500
O 6k 0.362 0.362 0.955
O 6k 0.000 0.638 0.118
O 6k 0.372 0.372 0.282
O 6k 0.000 0.630 0.452
O 6k 0.000 0.360 0.209
O 6k 0.000 0.370 0.378
Si has 6 O at 1.76–1.77 Å; Sn has 6 O at 2.06–2.07 Å; Pb has 6 O at 2.15 Å.
Volume 9.16 Å³/atom. Energy +0.4 meV/atom.
By those neighbours, the Si polyhedra share edges with one another and form sheets; no two Sn share an anion; no two Pb share an anion. All the bonds between cations and anions together form a three-dimensional network.

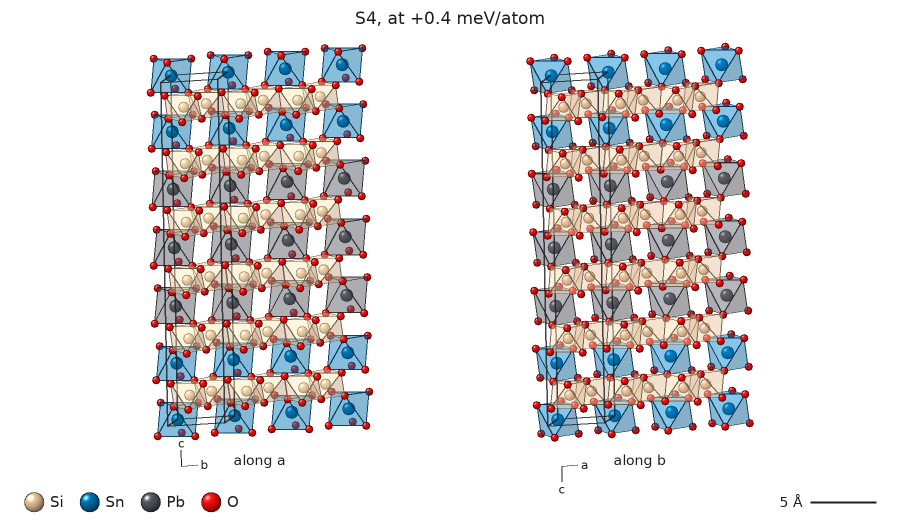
S4, at +0.4 meV/atom, seen along a (left) and along b (right), with its conventional cell outlined. Polyhedra are drawn round Si, Sn and Pb.

S5, with 36 atoms in the cell that was calculated:
P-1; a 7.396, b 7.400, c 9.463, α 102.7, β 110.6, γ 105.5
Si 2i 0.121 0.807 0.082
Si 2i 0.278 0.714 0.827
Si 2i 0.715 0.784 0.665
Si 2i 0.888 0.707 0.420
Sn 2i 0.611 0.986 0.376
Pb 2i 0.382 0.507 0.125
O 2i 0.413 0.415 0.317
O 2i 0.890 0.147 0.551
O 2i 0.448 0.649 0.954
O 2i 0.315 0.766 0.208
O 2i 0.552 0.861 0.545
O 2i 0.693 0.752 0.299
O 2i 0.869 0.743 0.588
O 2i 0.841 0.962 0.838
O 2i 0.133 0.762 0.912
O 2i 0.147 0.522 0.663
O 2i 0.604 0.098 0.206
O 2i 0.095 0.343 0.938
Si has 4 O at 1.59–1.67 Å; Sn has 6 O at 1.96–2.13 Å; Pb has 6 O at 2.04–2.25 Å.
Volume 12.16 Å³/atom. Energy +0.8 meV/atom.
By those neighbours, the Si polyhedra share corners with one another and form chains; the Sn polyhedra share edges with one another and form isolated groups; the Pb polyhedra share edges with one another and form isolated groups. All the bonds between cations and anions together form a three-dimensional network.

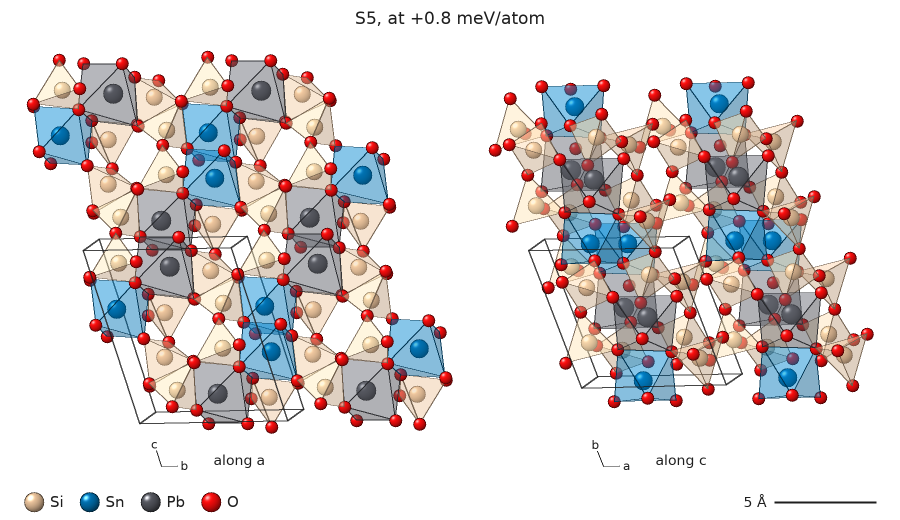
S5, at +0.8 meV/atom, seen along a (left) and along c (right), with its conventional cell outlined. Polyhedra are drawn round Si, Sn and Pb.

S6, with 36 atoms in the cell that was calculated:
P2/c; a 5.329, b 8.959, c 9.408, α 90.0, β 102.6, γ 90.0
Si 4g 0.716 0.329 0.950
Si 4g 0.212 0.165 0.948
Sn 2e 0.000 0.137 0.250
Pb 2f 0.500 0.634 0.750
O 4g 0.206 0.996 0.895
O 4g 0.716 0.503 0.907
O 4g 0.788 0.686 0.630
O 4g 0.272 0.177 0.129
O 4g 0.069 0.239 0.610
O 4g 0.567 0.741 0.105
Si has 4 O at 1.59–1.66 Å; Sn has 6 O at 1.96–2.12 Å; Pb has 6 O at 2.04–2.24 Å.
Volume 12.18 Å³/atom. Energy +1.2 meV/atom.
By those neighbours, the Si polyhedra share corners with one another and form chains; no two Sn share an anion; no two Pb share an anion. All the bonds between cations and anions together form a three-dimensional network.

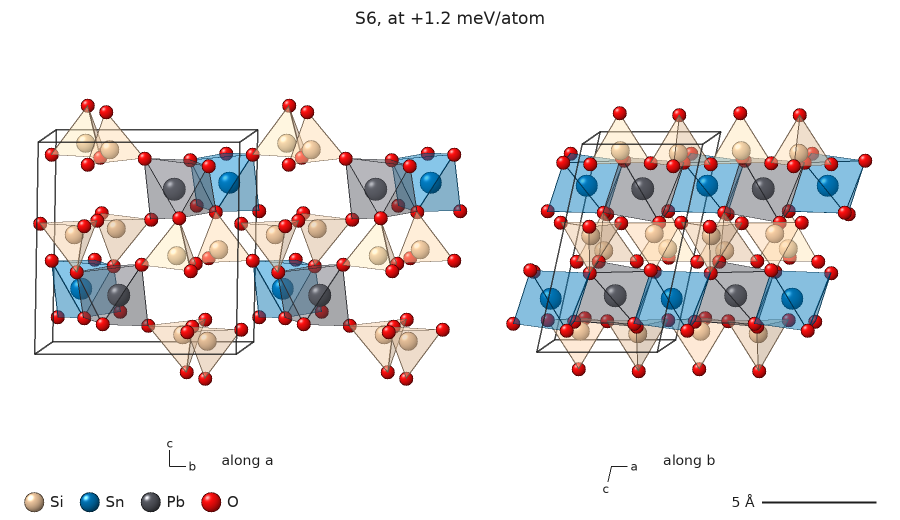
S6, at +1.2 meV/atom, seen along a (left) and along b (right), with its conventional cell outlined. Polyhedra are drawn round Si, Sn and Pb.

S7, with 36 atoms in the cell that was calculated:
P2/c; a 9.422, b 8.950, c 5.322, α 90.0, β 102.6, γ 90.0
Si 4g 0.196 0.416 0.962
Si 4g 0.702 0.081 0.965
Sn 2e 0.000 0.110 0.750
Pb 2f 0.500 0.618 0.250
O 4g 0.144 0.754 0.449
O 4g 0.657 0.747 0.473
O 4g 0.882 0.065 0.027
O 4g 0.377 0.573 0.533
O 4g 0.859 0.507 0.316
O 4g 0.356 0.014 0.820
Si has 4 O at 1.60–1.66 Å; Sn has 6 O at 1.95–2.13 Å; Pb has 6 O at 2.04–2.24 Å.
Volume 12.17 Å³/atom. Energy +1.3 meV/atom.
By those neighbours, the Si polyhedra share corners with one another and form chains; the Sn polyhedra share edges with one another and form chains; the Pb polyhedra share edges with one another and form chains. All the bonds between cations and anions together form a three-dimensional network.

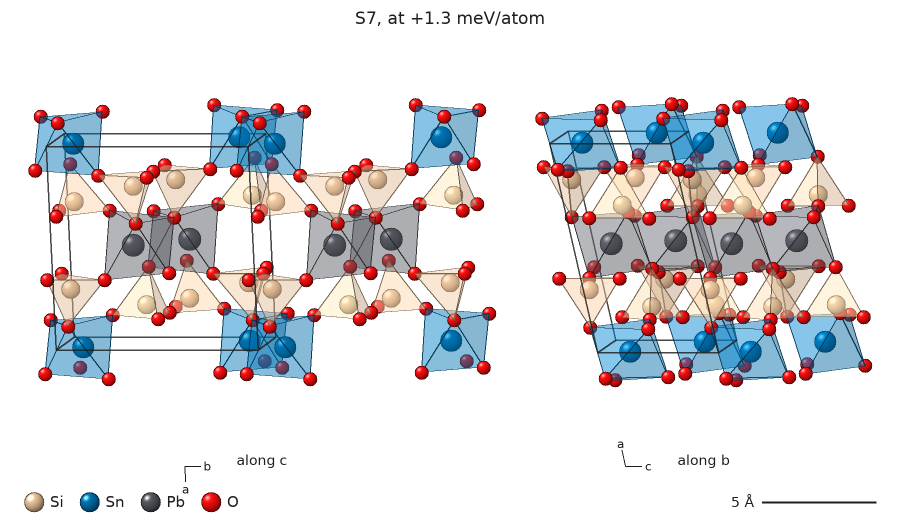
S7, at +1.3 meV/atom, seen along c (left) and along b (right), with its conventional cell outlined. Polyhedra are drawn round Si, Sn and Pb.

S8, with 54 atoms in the cell that was calculated:
P1; a 5.325, b 8.948, c 14.502, α 72.0, β 88.3, γ 90.0
Si 0.521 0.018 0.469
Si 0.021 0.183 0.467
Si 0.816 0.150 0.201
Si 0.315 0.315 0.204
Si 0.851 0.680 0.137
Si 0.348 0.844 0.135
Si 0.148 0.820 0.865
Si 0.648 0.982 0.865
Si 0.187 0.351 0.797
Si 0.687 0.519 0.797
Si 0.477 0.479 0.537
Si 0.980 0.646 0.537
Sn 0.165 0.552 0.337
Sn 0.835 0.891 0.666
Sn 0.334 0.110 0.667
Pb 0.665 0.781 0.336
Pb 0.500 0.214 0.000
Pb 0.002 0.452 0.000
O 0.321 0.466 0.240
O 0.008 0.369 0.433
O 0.829 0.962 0.231
O 0.499 0.858 0.441
O 0.785 0.106 0.430
O 0.285 0.129 0.430
O 0.553 0.203 0.240
O 0.054 0.220 0.240
O 0.518 0.974 0.589
O 0.018 0.106 0.587
O 0.825 0.221 0.081
O 0.324 0.364 0.083
O 0.672 0.139 0.895
O 0.331 0.031 0.105
O 0.172 0.633 0.895
O 0.829 0.524 0.106
O 0.114 0.769 0.096
O 0.615 0.793 0.099
O 0.881 0.867 0.904
O 0.381 0.896 0.904
O 0.852 0.633 0.256
O 0.337 0.769 0.255
O 0.150 0.896 0.745
O 0.650 0.026 0.745
O 0.984 0.801 0.570
O 0.684 0.707 0.763
O 0.486 0.292 0.570
O 0.183 0.198 0.763
O 0.447 0.447 0.761
O 0.947 0.460 0.761
O 0.218 0.536 0.575
O 0.718 0.552 0.572
O 0.177 0.302 0.918
O 0.677 0.448 0.918
O 0.477 0.552 0.416
O 0.993 0.691 0.417
Si has 4 O at 1.59–1.67 Å; Sn has 6 O at 1.95–2.14 Å; Pb has 6 O at 2.03–2.25 Å.
Volume 12.16 Å³/atom. Energy +1.3 meV/atom.
By those neighbours, the Si polyhedra share corners with one another and form chains; the Sn polyhedra share edges with one another and form isolated groups and chains; the Pb polyhedra share edges with one another and form isolated groups and chains. All the bonds between cations and anions together form a three-dimensional network.

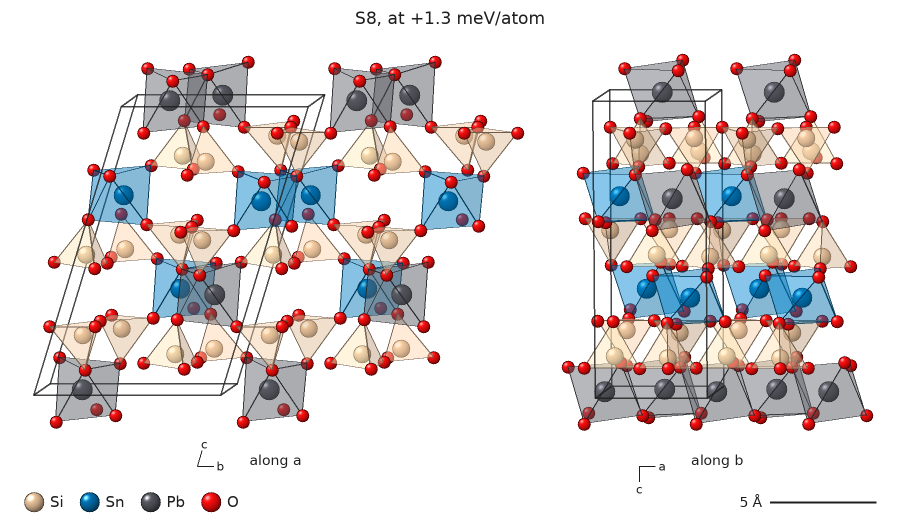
S8, at +1.3 meV/atom, seen along a (left) and along b (right), with its conventional cell outlined. Polyhedra are drawn round Si, Sn and Pb.

S9, with 54 atoms in the cell that was calculated:
Pm; a 4.648, b 8.051, c 13.218, α 90.0, β 90.0, γ 90.0
Si 2c 0.501 0.665 0.497
Si 2c 0.500 0.665 0.165
Si 2c 0.001 0.167 0.837
Si 2c 0.000 0.832 0.164
Si 2c 0.000 0.832 0.498
Si 2c 0.501 0.667 0.837
Sn 1a 0.501 0.000 0.001
Sn 1b 0.000 0.500 0.001
Sn 1b 0.000 0.500 0.331
Pb 1a 0.500 0.000 0.667
Pb 1a 0.500 0.000 0.331
Pb 1b 0.001 0.500 0.668
O 2c 0.321 0.820 0.909
O 1a 0.874 0.000 0.237
O 2c 0.315 0.186 0.570
O 2c 0.685 0.185 0.425
O 2c 0.687 0.186 0.764
O 2c 0.681 0.181 0.092
O 2c 0.315 0.814 0.236
O 1a 0.871 0.000 0.571
O 1a 0.861 0.000 0.909
O 1a 0.128 0.000 0.764
O 1a 0.129 0.000 0.425
O 1a 0.140 0.000 0.091
O 2c 0.820 0.320 0.909
O 1b 0.361 0.500 0.238
O 2c 0.815 0.685 0.571
O 2c 0.182 0.680 0.424
O 2c 0.187 0.686 0.764
O 2c 0.181 0.680 0.091
O 2c 0.818 0.319 0.238
O 1b 0.373 0.500 0.570
O 1b 0.361 0.500 0.909
O 1b 0.628 0.500 0.764
O 1b 0.641 0.500 0.424
O 1b 0.638 0.500 0.092
Si has 6 O at 1.75–1.78 Å; Sn has 6 O at 2.06–2.08 Å; Pb has 6 O at 2.13–2.15 Å.
Volume 9.16 Å³/atom. Energy +1.3 meV/atom.
By those neighbours, the Si polyhedra share edges with one another and form sheets; no two Sn share an anion; no two Pb share an anion. All the bonds between cations and anions together form a three-dimensional network.

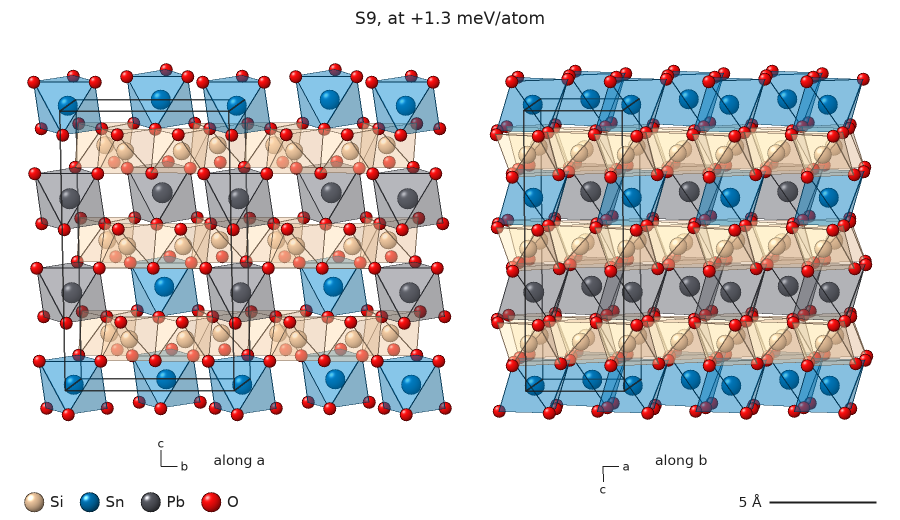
S9, at +1.3 meV/atom, seen along a (left) and along b (right), with its conventional cell outlined. Polyhedra are drawn round Si, Sn and Pb.

S10, with 36 atoms in the cell that was calculated:
P-1; a 6.611, b 7.402, c 9.467, α 102.8, β 101.6, γ 95.8
Si 2i 0.121 0.512 0.725
Si 2i 0.285 0.174 0.562
Si 2i 0.887 0.995 0.771
Si 2i 0.278 0.678 0.056
Sn 2i 0.393 0.931 0.821
Pb 2i 0.622 0.566 0.685
O 2i 0.110 0.957 0.850
O 2i 0.404 0.045 0.654
O 2i 0.904 0.552 0.634
O 2i 0.138 0.052 0.407
O 2i 0.156 0.300 0.664
O 2i 0.851 0.207 0.836
O 2i 0.306 0.142 0.197
O 2i 0.453 0.325 0.520
O 2i 0.556 0.165 0.981
O 2i 0.405 0.542 0.138
O 2i 0.126 0.562 0.901
O 2i 0.315 0.656 0.704
Si has 4 O at 1.59–1.67 Å; Sn has 6 O at 1.95–2.14 Å; Pb has 6 O at 2.03–2.25 Å.
Volume 12.15 Å³/atom. Energy +1.4 meV/atom.
By those neighbours, the Si polyhedra share corners with one another and form chains; the Sn polyhedra share edges with one another and form isolated groups; the Pb polyhedra share edges with one another and form isolated groups. All the bonds between cations and anions together form a three-dimensional network.

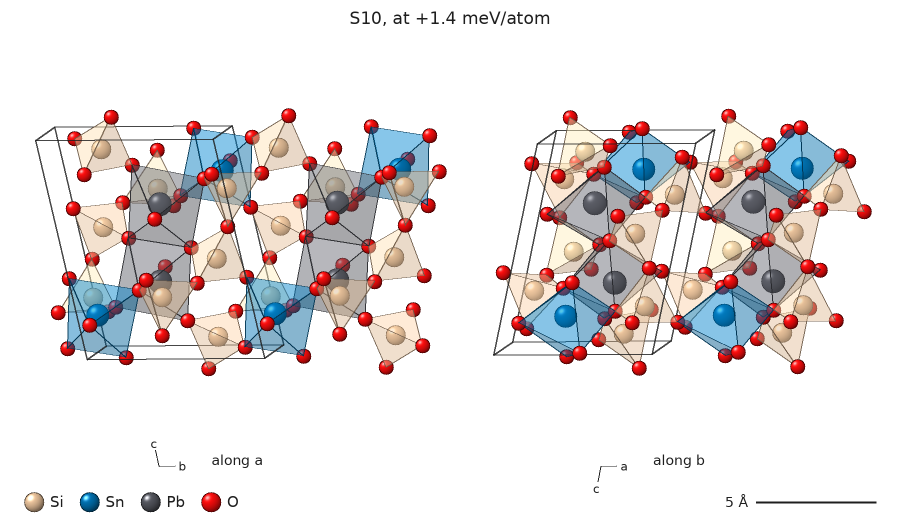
S10, at +1.4 meV/atom, seen along a (left) and along b (right), with its conventional cell outlined. Polyhedra are drawn round Si, Sn and Pb.

S11, with 54 atoms in the cell that was calculated:
C2; a 27.560, b 8.953, c 5.328, α 90.0, β 91.8, γ 90.0
Si 4c 0.766 0.249 0.520
Si 4c 0.768 0.414 0.018
Si 4c 0.900 0.255 0.816
Si 4c 0.899 0.420 0.312
Si 4c 0.934 0.749 0.854
Si 4c 0.933 0.914 0.350
Sn 4c 0.833 0.721 0.165
Sn 2a 0.000 0.447 0.000
Pb 4c 0.834 0.950 0.668
Pb 2b 0.000 0.218 0.500
O 4c 0.882 0.589 0.324
O 4c 0.785 0.583 0.011
O 4c 0.886 0.082 0.831
O 4c 0.781 0.076 0.501
O 4c 0.787 0.319 0.782
O 4c 0.785 0.339 0.283
O 4c 0.882 0.326 0.551
O 4c 0.880 0.346 0.051
O 4c 0.706 0.261 0.521
O 4c 0.708 0.398 0.006
O 4c 0.960 0.270 0.828
O 4c 0.960 0.407 0.312
O 4c 0.552 0.587 0.664
O 4c 0.548 0.080 0.158
O 4c 0.953 0.823 0.115
O 4c 0.951 0.843 0.615
O 4c 0.874 0.761 0.855
O 4c 0.873 0.898 0.338
Si has 4 O at 1.59–1.67 Å; Sn has 6 O at 1.96–2.13 Å; Pb has 6 O at 2.03–2.24 Å.
Volume 12.17 Å³/atom. Energy +1.4 meV/atom.
By those neighbours, the Si polyhedra share corners with one another and form chains; no two Sn share an anion; no two Pb share an anion. All the bonds between cations and anions together form a three-dimensional network.

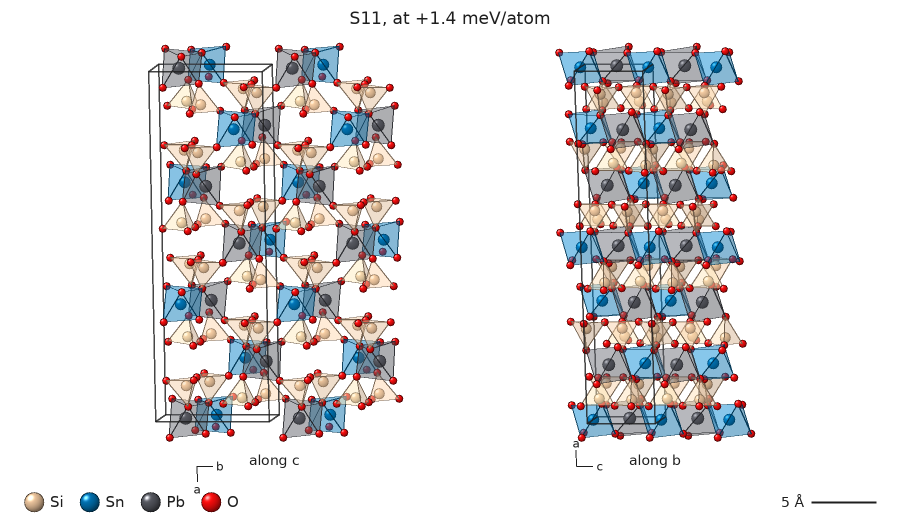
S11, at +1.4 meV/atom, seen along c (left) and along b (right), with its conventional cell outlined. Polyhedra are drawn round Si, Sn and Pb.

S12, with 36 atoms in the cell that was calculated:
P-1; a 6.615, b 7.394, c 9.466, α 102.7, β 101.4, γ 95.8
Si 2i 0.612 0.762 0.976
Si 2i 0.781 0.427 0.812
Si 2i 0.379 0.746 0.522
Si 2i 0.782 0.924 0.306
Sn 2i 0.891 0.180 0.069
Pb 2i 0.119 0.316 0.434
O 2i 0.609 0.198 0.103
O 2i 0.896 0.293 0.901
O 2i 0.403 0.291 0.388
O 2i 0.635 0.308 0.655
O 2i 0.647 0.550 0.911
O 2i 0.341 0.958 0.583
O 2i 0.809 0.395 0.447
O 2i 0.950 0.583 0.775
O 2i 0.913 0.793 0.390
O 2i 0.630 0.805 0.153
O 2i 0.813 0.901 0.954
O 2i 0.946 0.078 0.263
Si has 4 O at 1.59–1.67 Å; Sn has 6 O at 1.96–2.15 Å; Pb has 6 O at 2.03–2.25 Å.
Volume 12.15 Å³/atom. Energy +2.0 meV/atom.
By those neighbours, the Si polyhedra share corners with one another and form chains; the Sn polyhedra share edges with one another and form isolated groups; the Pb polyhedra share edges with one another and form isolated groups. All the bonds between cations and anions together form a three-dimensional network.

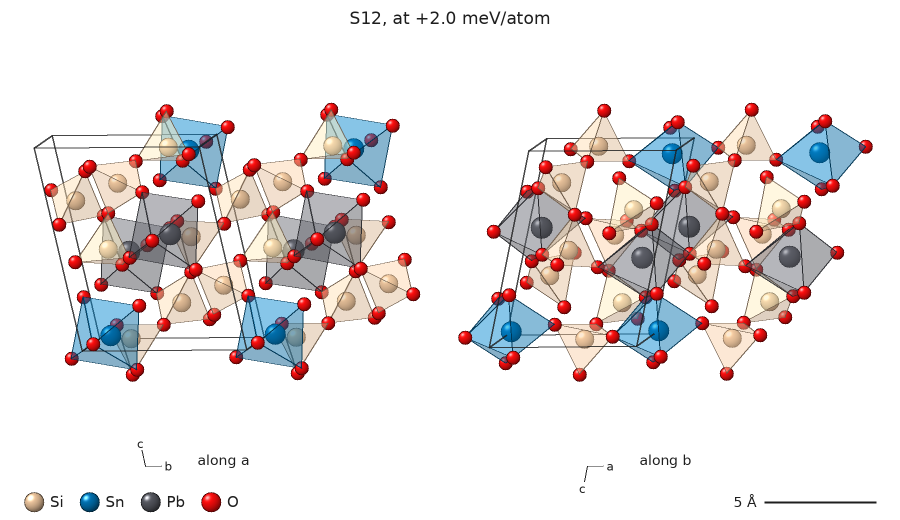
S12, at +2.0 meV/atom, seen along a (left) and along b (right), with its conventional cell outlined. Polyhedra are drawn round Si, Sn and Pb.

S13, with 18 atoms in the cell that was calculated:
C2; a 9.752, b 8.938, c 5.328, α 90.0, β 109.5, γ 90.0
Si 4c 0.798 0.582 0.012
Si 4c 0.803 0.417 0.518
Sn 2b 0.000 0.110 0.500
Pb 2a 0.000 0.882 0.000
O 4c 0.144 0.247 0.441
O 4c 0.158 0.755 0.939
O 4c 0.860 0.512 0.791
O 4c 0.855 0.491 0.288
O 4c 0.619 0.570 0.891
O 4c 0.622 0.432 0.410
Si has 4 O at 1.59–1.67 Å; Sn has 6 O at 1.97–2.14 Å; Pb has 6 O at 2.03–2.22 Å.
Volume 12.16 Å³/atom. Energy +2.1 meV/atom.
By those neighbours, the Si polyhedra share corners with one another and form chains; no two Sn share an anion; no two Pb share an anion. All the bonds between cations and anions together form a three-dimensional network.

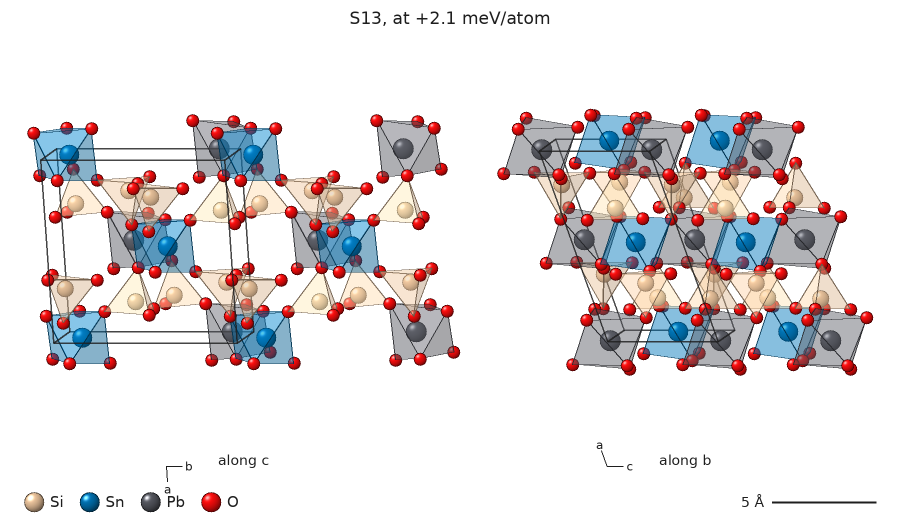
S13, at +2.1 meV/atom, seen along c (left) and along b (right), with its conventional cell outlined. Polyhedra are drawn round Si, Sn and Pb.

S14, with 54 atoms in the cell that was calculated:
C2/m; a 16.493, b 8.051, c 8.808, α 90.0, β 122.3, γ 90.0
Si 8j 0.000 0.833 0.744
Si 8j 0.167 0.334 0.914
Si 8j 0.167 0.333 0.419
Sn 2d 0.000 0.500 0.500
Sn 4i 0.169 0.000 0.669
Pb 4i 0.336 0.500 0.836
Pb 2b 0.000 0.500 0.000
O 8j 0.393 0.321 0.530
O 8j 0.440 0.180 0.303
O 4i 0.121 0.500 0.482
O 4i 0.211 0.500 0.851
O 8j 0.272 0.315 0.631
O 8j 0.227 0.181 0.868
O 4i 0.048 0.000 0.684
O 4i 0.288 0.000 0.647
O 8j 0.396 0.313 0.040
O 8j 0.438 0.187 0.794
O 4i 0.123 0.500 0.981
O 4i 0.041 0.000 0.186
Si has 6 O at 1.75–1.78 Å; Sn has 6 O at 2.06–2.08 Å; Pb has 6 O at 2.13–2.15 Å.
Volume 9.15 Å³/atom. Energy +2.3 meV/atom.
By those neighbours, the Si polyhedra share edges with one another and form sheets; no two Sn share an anion; no two Pb share an anion. All the bonds between cations and anions together form a three-dimensional network.

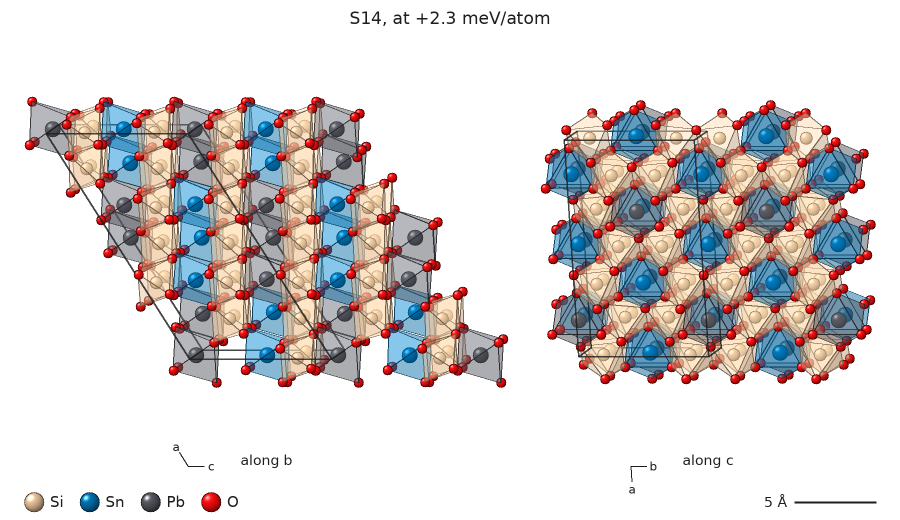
S14, at +2.3 meV/atom, seen along b (left) and along c (right), with its conventional cell outlined. Polyhedra are drawn round Si, Sn and Pb.

S15, with 54 atoms in the cell that was calculated:
C2; a 4.647, b 24.159, c 8.809, α 90.0, β 90.0, γ 90.0
Si 4c 0.000 0.888 0.254
Si 4c 0.501 0.945 0.748
Si 4c 0.500 0.722 0.252
Si 4c 0.000 0.777 0.747
Si 4c 0.000 0.557 0.249
Si 4c 0.500 0.613 0.751
Sn 2b 0.500 0.833 0.500
Sn 2b 0.000 0.667 0.500
Sn 2a 0.000 0.668 0.000
Pb 2b 0.500 0.502 0.500
Pb 2a 0.000 0.000 0.000
Pb 2a 0.500 0.834 0.000
O 4c 0.128 0.501 0.359
O 4c 0.681 0.894 0.362
O 4c 0.184 0.939 0.360
O 4c 0.186 0.938 0.856
O 4c 0.129 0.501 0.858
O 4c 0.687 0.895 0.858
O 4c 0.140 0.833 0.362
O 4c 0.180 0.727 0.363
O 4c 0.680 0.773 0.361
O 4c 0.685 0.772 0.856
O 4c 0.127 0.833 0.856
O 4c 0.182 0.728 0.859
O 4c 0.639 0.668 0.360
O 4c 0.685 0.563 0.357
O 4c 0.182 0.607 0.361
O 4c 0.181 0.608 0.862
O 4c 0.639 0.668 0.859
O 4c 0.684 0.563 0.858
Si has 6 O at 1.75–1.78 Å; Sn has 6 O at 2.06–2.09 Å; Pb has 6 O at 2.13–2.15 Å.
Volume 9.16 Å³/atom. Energy +2.6 meV/atom.
By those neighbours, the Si polyhedra share edges with one another and form sheets; no two Sn share an anion; no two Pb share an anion. All the bonds between cations and anions together form a three-dimensional network.

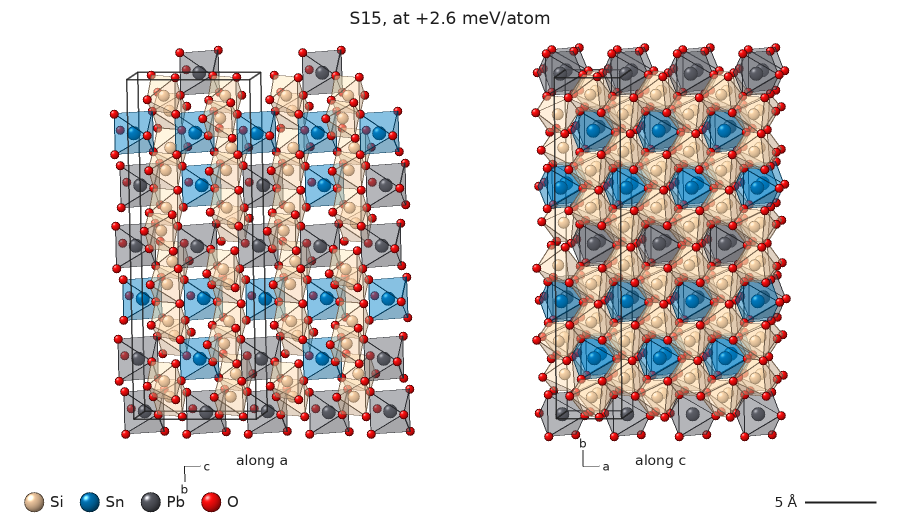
S15, at +2.6 meV/atom, seen along a (left) and along c (right), with its conventional cell outlined. Polyhedra are drawn round Si, Sn and Pb.

S16, with 54 atoms in the cell that was calculated:
P1; a 4.648, b 9.960, c 11.934, α 112.3, β 90.0, γ 103.5
Si 0.196 0.396 0.140
Si 0.470 0.943 0.197
Si 0.308 0.618 0.363
Si 0.361 0.724 0.973
Si 0.862 0.726 0.473
Si 0.138 0.279 0.529
Si 0.971 0.944 0.694
Si 0.026 0.054 0.309
Si 0.527 0.055 0.805
Si 0.807 0.615 0.861
Si 0.639 0.282 0.028
Si 0.695 0.393 0.639
Sn 0.833 0.668 0.167
Sn 0.500 0.003 0.503
Sn 0.334 0.668 0.666
Pb 0.000 0.004 0.003
Pb 0.666 0.335 0.333
Pb 0.168 0.335 0.833
O 0.592 0.555 0.410
O 0.088 0.433 0.287
O 0.138 0.643 0.500
O 0.638 0.642 0.000
O 0.759 0.879 0.242
O 0.239 0.761 0.122
O 0.742 0.114 0.258
O 0.579 0.907 0.049
O 0.529 0.696 0.834
O 0.366 0.366 0.004
O 0.575 0.791 0.428
O 0.429 0.578 0.214
O 0.258 0.880 0.741
O 0.741 0.762 0.620
O 0.802 0.973 0.829
O 0.306 0.973 0.336
O 0.425 0.217 0.575
O 0.905 0.094 0.455
O 0.408 0.455 0.593
O 0.246 0.240 0.382
O 0.200 0.030 0.174
O 0.028 0.697 0.334
O 0.242 0.115 0.757
O 0.091 0.908 0.547
O 0.924 0.223 0.078
O 0.418 0.096 0.953
O 0.466 0.307 0.163
O 0.967 0.306 0.663
O 0.091 0.553 0.910
O 0.588 0.431 0.786
O 0.076 0.786 0.925
O 0.928 0.576 0.713
O 0.866 0.365 0.504
O 0.696 0.029 0.667
O 0.908 0.457 0.093
O 0.748 0.241 0.880
Si has 6 O at 1.74–1.79 Å; Sn has 6 O at 2.06–2.09 Å; Pb has 6 O at 2.12–2.15 Å.
Volume 9.16 Å³/atom. Energy +2.7 meV/atom.
By those neighbours, the Si polyhedra share edges with one another and form sheets; no two Sn share an anion; no two Pb share an anion. All the bonds between cations and anions together form a three-dimensional network.

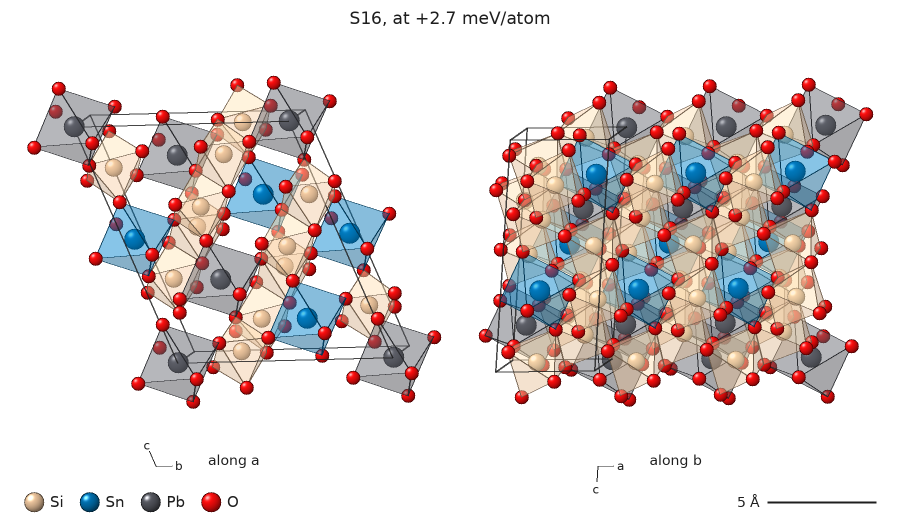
S16, at +2.7 meV/atom, seen along a (left) and along b (right), with its conventional cell outlined. Polyhedra are drawn round Si, Sn and Pb.

S17, with 54 atoms in the cell that was calculated:
P-1; a 4.647, b 9.959, c 11.939, α 112.3, β 90.0, γ 103.5
Si 2i 0.639 0.277 0.029
Si 2i 0.195 0.389 0.142
Si 2i 0.971 0.942 0.692
Si 2i 0.694 0.389 0.636
Si 2i 0.526 0.053 0.803
Si 2i 0.139 0.278 0.527
Sn 2i 0.332 0.667 0.666
Sn 1f 0.500 0.000 0.500
Pb 1a 0.000 0.000 0.000
Pb 2i 0.834 0.666 0.167
O 2i 0.354 0.426 0.289
O 2i 0.293 0.217 0.077
O 2i 0.834 0.305 0.168
O 2i 0.005 0.638 0.994
O 2i 0.510 0.762 0.120
O 2i 0.462 0.552 0.909
O 2i 0.325 0.907 0.048
O 2i 0.159 0.572 0.216
O 2i 0.621 0.879 0.740
O 2i 0.169 0.971 0.827
O 2i 0.337 0.305 0.661
O 2i 0.789 0.214 0.573
O 2i 0.046 0.453 0.592
O 2i 0.500 0.361 0.499
O 2i 0.332 0.027 0.665
O 2i 0.872 0.114 0.756
O 2i 0.018 0.759 0.619
O 2i 0.186 0.094 0.454
Si has 6 O at 1.74–1.79 Å; Sn has 6 O at 2.06–2.09 Å; Pb has 6 O at 2.12–2.15 Å.
Volume 9.16 Å³/atom. Energy +2.7 meV/atom.

S18, with 36 atoms in the cell that was calculated:
P2/c; a 4.405, b 16.108, c 4.647, α 90.0, β 90.0, γ 90.0
Si 2f 0.500 0.458 0.750
Si 2f 0.500 0.795 0.750
Si 2f 0.500 0.711 0.250
Si 2f 0.500 0.959 0.750
Sn 2e 0.000 0.876 0.250
Pb 2e 0.000 0.626 0.750
O 4g 0.717 0.532 0.936
O 4g 0.277 0.787 0.068
O 4g 0.720 0.877 0.889
O 4g 0.714 0.720 0.934
O 4g 0.717 0.627 0.379
O 4g 0.720 0.034 0.931
Si has 6 O at 1.75–1.78 Å; Sn has 6 O at 2.07–2.08 Å; Pb has 6 O at 2.13–2.14 Å.
Volume 9.16 Å³/atom. Energy +2.8 meV/atom.

S19, with 18 atoms in the cell that was calculated:
P2/m; a 4.404, b 8.055, c 4.647, α 90.0, β 90.0, γ 90.0
Si 2k 0.000 0.164 0.500
Si 2i 0.000 0.331 0.000
Sn 1d 0.500 0.000 0.000
Pb 1h 0.500 0.500 0.500
O 4o 0.223 0.180 0.182
O 4o 0.786 0.314 0.315
O 2m 0.219 0.000 0.639
O 2n 0.218 0.500 0.129
Si has 6 O at 1.75–1.78 Å; Sn has 6 O at 2.07–2.08 Å; Pb has 6 O at 2.13–2.14 Å.
Volume 9.16 Å³/atom. Energy +3.2 meV/atom.

S20, with 36 atoms in the cell that was calculated:
P21/m; a 4.404, b 8.050, c 9.299, α 90.0, β 90.0, γ 90.0
Si 4f 0.501 0.583 0.377
Si 4f 0.499 0.916 0.873
Sn 2e 0.000 0.750 0.625
Pb 2e 0.000 0.750 0.125
O 4f 0.719 0.931 0.535
O 2e 0.277 0.750 0.445
O 4f 0.276 0.568 0.714
O 4f 0.718 0.936 0.032
O 2e 0.286 0.750 0.939
O 4f 0.713 0.066 0.781
O 2e 0.722 0.750 0.805
O 2e 0.716 0.750 0.312
Si has 6 O at 1.75–1.78 Å; Sn has 6 O at 2.07–2.08 Å; Pb has 6 O at 2.13–2.14 Å.
Volume 9.16 Å³/atom. Energy +3.3 meV/atom.

S21, with 54 atoms in the cell that was calculated:
Cm; a 16.493, b 8.051, c 8.808, α 90.0, β 122.3, γ 90.0
Si 4b 0.667 0.666 0.156
Si 4b 0.834 0.168 0.327
Si 4b 0.999 0.667 0.988
Si 4b 0.667 0.665 0.660
Si 4b 0.834 0.168 0.822
Si 4b 0.999 0.667 0.492
Sn 2a 0.835 0.500 0.075
Sn 2a 0.832 0.500 0.573
Sn 2a 0.500 0.500 0.741
Pb 2a 0.668 0.000 0.909
Pb 2a 0.000 0.000 0.241
Pb 2a 0.665 0.000 0.406
O 4b 0.938 0.814 0.323
O 2a 0.876 0.000 0.975
O 4b 0.560 0.319 0.664
O 4b 0.894 0.319 0.993
O 2a 0.714 0.500 0.816
O 4b 0.605 0.815 0.986
O 2a 0.792 0.000 0.175
O 4b 0.773 0.680 0.152
O 2a 0.954 0.500 0.334
O 4b 0.729 0.186 0.826
O 2a 0.543 0.000 0.643
O 2a 0.620 0.500 0.001
O 4b 0.940 0.820 0.821
O 2a 0.880 0.000 0.483
O 4b 0.562 0.314 0.161
O 4b 0.893 0.320 0.496
O 2a 0.712 0.500 0.312
O 4b 0.604 0.813 0.489
O 2a 0.789 0.000 0.671
O 4b 0.773 0.681 0.652
O 2a 0.953 0.500 0.831
O 4b 0.728 0.185 0.326
O 2a 0.543 0.000 0.139
O 2a 0.624 0.500 0.508
Si has 6 O at 1.74–1.79 Å; Sn has 6 O at 2.07–2.09 Å; Pb has 6 O at 2.12–2.14 Å.
Volume 9.16 Å³/atom. Energy +3.3 meV/atom.

S22, with 54 atoms in the cell that was calculated:
R-3m; a 8.051, b 8.051, c 26.424, α 90.0, β 90.0, γ 120.0
Si 36i 0.335 0.001 0.917
Sn 6c 0.000 0.000 0.667
Sn 3b 0.667 0.333 0.833
Pb 3a 0.000 0.000 0.000
Pb 6c 0.333 0.667 0.833
O 18h 0.575 0.787 0.954
O 18h 0.547 0.093 0.954
O 18h 0.877 0.123 0.953
O 18h 0.209 0.791 0.786
O 18h 0.546 0.092 0.787
O 18h 0.457 0.913 0.881
Si has 6 O at 1.75–1.78 Å; Sn has 6 O at 2.07–2.08 Å; Pb has 6 O at 2.13–2.14 Å.
Volume 9.16 Å³/atom. Energy +3.3 meV/atom.

S23, with 54 atoms in the cell that was calculated:
P1; a 6.402, b 9.177, c 9.961, α 64.9, β 74.4, γ 70.7
Si 0.389 0.332 0.888
Si 0.777 0.167 0.775
Si 0.055 0.333 0.553
Si 0.277 0.667 0.772
Si 0.555 0.834 0.550
Si 0.944 0.668 0.443
Si 0.223 0.834 0.225
Si 0.445 0.165 0.443
Si 0.724 0.331 0.224
Si 0.112 0.165 0.112
Si 0.888 0.835 0.887
Si 0.612 0.667 0.114
Sn 0.500 0.498 0.499
Sn 0.998 0.000 0.499
Sn 0.669 0.002 0.164
Pb 0.333 0.998 0.833
Pb 0.831 0.500 0.833
Pb 0.169 0.502 0.164
O 0.426 0.813 0.735
O 0.634 0.181 0.950
O 0.991 0.000 0.861
O 0.241 0.184 0.927
O 0.867 0.314 0.052
O 0.003 0.000 0.139
O 0.924 0.314 0.737
O 0.301 0.184 0.614
O 0.491 0.499 0.862
O 0.742 0.687 0.928
O 0.533 0.318 0.713
O 0.173 0.500 0.802
O 0.087 0.820 0.407
O 0.800 0.685 0.612
O 0.164 0.500 0.526
O 0.413 0.679 0.590
O 0.032 0.819 0.711
O 0.673 0.000 0.802
O 0.587 0.318 0.406
O 0.968 0.180 0.287
O 0.664 0.000 0.526
O 0.912 0.180 0.591
O 0.200 0.315 0.382
O 0.334 0.999 0.472
O 0.258 0.314 0.072
O 0.467 0.679 0.288
O 0.334 0.999 0.193
O 0.076 0.686 0.261
O 0.699 0.821 0.377
O 0.834 0.500 0.471
O 0.754 0.820 0.074
O 0.134 0.687 0.945
O 0.828 0.500 0.196
O 0.579 0.181 0.259
O 0.365 0.813 0.053
O 0.511 0.499 0.137
Si has 6 O at 1.74–1.79 Å; Sn has 6 O at 2.07–2.09 Å; Pb has 6 O at 2.12–2.15 Å.
Volume 9.16 Å³/atom. Energy +3.4 meV/atom.

S24, with 54 atoms in the cell that was calculated:
C2/m; a 26.828, b 8.054, c 4.647, α 90.0, β 100.0, γ 90.0
Si 8j 0.917 0.831 0.417
Si 8j 0.583 0.836 0.084
Si 8j 0.750 0.667 0.750
Sn 4i 0.833 0.500 0.333
Sn 2d 0.000 0.500 0.500
Pb 2a 0.000 0.000 0.000
Pb 4i 0.666 0.500 0.166
O 8j 0.954 0.680 0.272
O 4i 0.953 0.000 0.324
O 8j 0.548 0.686 0.232
O 4i 0.620 0.000 0.981
O 4i 0.880 0.000 0.508
O 8j 0.620 0.180 0.439
O 8j 0.787 0.681 0.105
O 8j 0.619 0.313 0.934
O 4i 0.714 0.500 0.841
O 4i 0.787 0.500 0.646
O 4i 0.547 0.000 0.186
O 8j 0.714 0.315 0.398
Si has 6 O at 1.75–1.78 Å; Sn has 6 O at 2.07–2.08 Å; Pb has 6 O at 2.12–2.14 Å.
Volume 9.16 Å³/atom. Energy +3.7 meV/atom.

S25, with 36 atoms in the cell that was calculated:
C2/m; a 9.958, b 8.050, c 9.298, α 90.0, β 117.8, γ 90.0
Si 8j 0.498 0.167 0.247
Si 4g 0.000 0.833 0.000
Si 4h 0.500 0.666 0.500
Sn 4i 0.750 0.500 0.874
Pb 4i 0.750 0.500 0.376
O 8j 0.889 0.819 0.284
O 8j 0.607 0.685 0.211
O 4i 0.391 0.000 0.260
O 8j 0.389 0.180 0.034
O 4i 0.610 0.500 0.986
O 8j 0.393 0.814 0.540
O 4i 0.891 0.000 0.510
O 4i 0.610 0.000 0.236
Si has 6 O at 1.74–1.79 Å; Sn has 6 O at 2.07–2.09 Å; Pb has 6 O at 2.12–2.14 Å.
Volume 9.16 Å³/atom. Energy +3.7 meV/atom.

S26, with 36 atoms in the cell that was calculated:
C2/m; a 18.218, b 8.054, c 4.647, α 90.0, β 104.8, γ 90.0
Si 4g 0.000 0.836 0.000
Si 8j 0.751 0.167 0.751
Si 4h 0.000 0.331 0.500
Sn 4i 0.875 0.000 0.375
Pb 4i 0.625 0.000 0.125
O 8j 0.556 0.680 0.737
O 4i 0.555 0.500 0.194
O 8j 0.554 0.813 0.238
O 8j 0.805 0.819 0.487
O 4i 0.805 0.000 0.946
O 4i 0.696 0.000 0.569
O 8j 0.695 0.185 0.011
O 4i 0.554 0.000 0.683
Si has 6 O at 1.75–1.78 Å; Sn has 6 O at 2.07–2.09 Å; Pb has 6 O at 2.13–2.14 Å.
Volume 9.16 Å³/atom. Energy +4.0 meV/atom.

S27, with 54 atoms in the cell that was calculated:
R-3m; a 8.051, b 8.051, c 26.426, α 90.0, β 90.0, γ 120.0
Si 36i 0.665 0.999 0.083
Sn 6c 0.667 0.333 0.000
Sn 3b 0.333 0.667 0.167
Pb 6c 0.667 0.333 0.167
Pb 3a 0.000 0.000 0.000
O 18h 0.454 0.546 0.120
O 18h 0.124 0.876 0.119
O 18h 0.790 0.210 0.286
O 18h 0.453 0.907 0.288
O 18h 0.248 0.124 0.214
O 18h 0.546 0.092 0.047
Si has 6 O at 1.75–1.78 Å; Sn has 6 O at 2.07–2.09 Å; Pb has 6 O at 2.12–2.14 Å.
Volume 9.16 Å³/atom. Energy +4.0 meV/atom.

S28, with 54 atoms in the cell that was calculated:
R3m; a 8.051, b 8.051, c 26.423, α 90.0, β 90.0, γ 120.0
Si 18c 0.332 0.334 0.219
Si 18c 0.000 0.333 0.054
Sn 3a 0.000 0.000 0.137
Sn 3a 0.333 0.667 0.304
Sn 3a 0.333 0.667 0.137
Pb 3a 0.000 0.000 0.303
Pb 3a 0.667 0.333 0.303
Pb 3a 0.667 0.333 0.137
O 9b 0.880 0.120 0.183
O 9b 0.213 0.427 0.183
O 9b 0.914 0.457 0.184
O 9b 0.247 0.124 0.017
O 9b 0.209 0.419 0.017
O 9b 0.790 0.210 0.090
O 9b 0.120 0.241 0.090
O 9b 0.419 0.209 0.256
O 9b 0.124 0.247 0.256
O 9b 0.908 0.454 0.017
O 9b 0.454 0.546 0.090
O 9b 0.093 0.546 0.257
Si has 6 O at 1.75–1.78 Å; Sn has 6 O at 2.07–2.09 Å; Pb has 6 O at 2.12–2.14 Å.
Volume 9.16 Å³/atom. Energy +4.1 meV/atom.

S29, with 54 atoms in the cell that was calculated:
P2/m; a 4.647, b 8.053, c 13.212, α 90.0, β 90.0, γ 90.0
Si 2l 0.500 0.164 0.500
Si 4o 0.500 0.167 0.168
Si 4o 0.000 0.667 0.834
Si 2k 0.000 0.331 0.500
Sn 1e 0.500 0.500 0.000
Sn 2m 0.000 0.000 0.667
Pb 2n 0.500 0.500 0.666
Pb 1a 0.000 0.000 0.000
O 4o 0.319 0.319 0.906
O 2n 0.873 0.500 0.238
O 4o 0.315 0.687 0.572
O 4o 0.685 0.685 0.761
O 2n 0.872 0.500 0.573
O 2n 0.859 0.500 0.907
O 4o 0.815 0.815 0.906
O 2m 0.359 0.000 0.241
O 4o 0.819 0.180 0.574
O 4o 0.182 0.181 0.760
O 2m 0.361 0.000 0.573
O 2m 0.374 0.000 0.905
Si has 6 O at 1.75–1.79 Å; Sn has 6 O at 2.07–2.09 Å; Pb has 6 O at 2.12–2.14 Å.
Volume 9.16 Å³/atom. Energy +4.2 meV/atom.

S30, with 36 atoms in the cell that was calculated:
P21/m; a 6.403, b 8.051, c 6.404, α 90.0, β 93.1, γ 90.0
Si 4f 0.878 0.917 0.128
Si 4f 0.373 0.917 0.623
Sn 2e 0.127 0.250 0.373
Pb 2e 0.378 0.750 0.123
O 4f 0.075 0.069 0.144
O 2e 0.051 0.750 0.170
O 4f 0.675 0.437 0.111
O 2e 0.704 0.750 0.081
O 4f 0.826 0.571 0.397
O 2e 0.806 0.250 0.415
O 4f 0.577 0.065 0.642
O 2e 0.551 0.750 0.666
Si has 6 O at 1.75–1.79 Å; Sn has 6 O at 2.07–2.09 Å; Pb has 6 O at 2.12–2.14 Å.
Volume 9.16 Å³/atom. Energy +4.4 meV/atom.

S31, with 36 atoms in the cell that was calculated:
C2/m; a 9.959, b 8.050, c 9.298, α 90.0, β 117.8, γ 90.0
Si 4h 0.000 0.667 0.500
Si 8j 0.498 0.667 0.247
Si 4g 0.000 0.666 0.000
Sn 4i 0.251 0.000 0.127
Pb 4i 0.751 0.000 0.377
O 8j 0.610 0.682 0.145
O 8j 0.891 0.314 0.603
O 4i 0.894 0.000 0.635
O 4i 0.609 0.000 0.120
O 8j 0.891 0.815 0.352
O 4i 0.390 0.000 0.377
O 8j 0.390 0.820 0.105
O 4i 0.887 0.000 0.122
Si has 6 O at 1.75–1.78 Å; Sn has 6 O at 2.07–2.09 Å; Pb has 6 O at 2.13–2.14 Å.
Volume 9.16 Å³/atom. Energy +4.4 meV/atom.

S32, with 54 atoms in the cell that was calculated:
P-1; a 6.403, b 9.177, c 9.960, α 64.9, β 74.4, γ 70.7
Si 2i 0.389 0.331 0.887
Si 2i 0.778 0.167 0.778
Si 2i 0.056 0.333 0.558
Si 2i 0.278 0.667 0.777
Si 2i 0.555 0.834 0.554
Si 2i 0.112 0.165 0.110
Sn 2i 0.335 0.998 0.833
Sn 1h 0.500 0.500 0.500
Pb 2i 0.831 0.502 0.834
Pb 1b 0.000 0.000 0.500
O 2i 0.422 0.818 0.739
O 2i 0.634 0.181 0.952
O 2i 0.999 0.000 0.860
O 2i 0.246 0.179 0.925
O 2i 0.867 0.315 0.050
O 2i 0.924 0.316 0.740
O 2i 0.301 0.179 0.622
O 2i 0.491 0.500 0.863
O 2i 0.742 0.687 0.930
O 2i 0.534 0.320 0.714
O 2i 0.174 0.499 0.804
O 2i 0.092 0.815 0.405
O 2i 0.801 0.687 0.613
O 2i 0.165 0.499 0.527
O 2i 0.413 0.681 0.593
O 2i 0.031 0.814 0.718
O 2i 0.668 0.001 0.806
O 2i 0.659 0.000 0.529
Si has 6 O at 1.75–1.79 Å; Sn has 6 O at 2.07–2.09 Å; Pb has 6 O at 2.12–2.14 Å.
Volume 9.16 Å³/atom. Energy +4.4 meV/atom.

S33, with 18 atoms in the cell that was calculated:
C2/m; a 9.955, b 8.053, c 4.648, α 90.0, β 117.8, γ 90.0
Si 8j 0.748 0.667 0.248
Sn 2c 0.000 0.000 0.500
Pb 2b 0.000 0.500 0.000
O 8j 0.860 0.819 0.541
O 4i 0.857 0.500 0.484
O 8j 0.141 0.315 0.956
O 4i 0.361 0.500 0.002
Si has 6 O at 1.75–1.78 Å; Sn has 6 O at 2.07–2.09 Å; Pb has 6 O at 2.12–2.14 Å.
Volume 9.16 Å³/atom. Energy +4.5 meV/atom.

S34, with 36 atoms in the cell that was calculated:
P2/c; a 9.227, b 8.911, c 5.309, α 90.0, β 90.3, γ 90.0
Si 4g 0.796 0.583 0.912
Si 4g 0.302 0.915 0.100
Sn 2f 0.500 0.390 0.750
Pb 2e 0.000 0.882 0.750
O 4g 0.841 0.244 0.412
O 4g 0.354 0.256 0.606
O 4g 0.122 0.925 0.088
O 4g 0.616 0.433 0.424
O 4g 0.146 0.499 0.338
O 4g 0.643 0.996 0.654
Si has 4 O at 1.60–1.66 Å; Sn has 6 O at 1.95–2.12 Å; Pb has 6 O at 2.04–2.23 Å.
Volume 12.12 Å³/atom. Energy +6.2 meV/atom.

S38, with 54 atoms in the cell that was calculated:
P31m; a 4.635, b 4.635, c 26.701, α 90.0, β 90.0, γ 120.0
Si 2b 0.333 0.667 0.091
Si 2b 0.333 0.667 0.253
Si 2b 0.333 0.667 0.415
Si 2b 0.333 0.667 0.577
Si 2b 0.333 0.667 0.746
Si 2b 0.333 0.667 0.918
Sn 1a 0.000 0.000 0.172
Sn 1a 0.000 0.000 0.496
Sn 1a 0.000 0.000 0.334
Pb 1a 0.000 0.000 0.005
Pb 1a 0.000 0.000 0.832
Pb 1a 0.000 0.000 0.661
O 3c 0.000 0.360 0.127
O 3c 0.362 0.000 0.289
O 3c 0.630 0.000 0.054
O 3c 0.638 0.000 0.217
O 3c 0.000 0.362 0.451
O 3c 0.372 0.000 0.614
O 3c 0.638 0.000 0.379
O 3c 0.640 0.000 0.541
O 3c 0.000 0.368 0.782
O 3c 0.000 0.632 0.954
O 3c 0.629 0.000 0.710
O 3c 0.368 0.000 0.882
Si has 6 O at 1.76–1.77 Å; Sn has 6 O at 2.06–2.07 Å; Pb has 6 O at 2.14–2.17 Å.
Volume 9.20 Å³/atom. Energy +18.1 meV/atom.
By those neighbours, the Si polyhedra share edges with one another and form sheets; no two Sn share an anion; no two Pb share an anion. All the bonds between cations and anions together form a three-dimensional network.

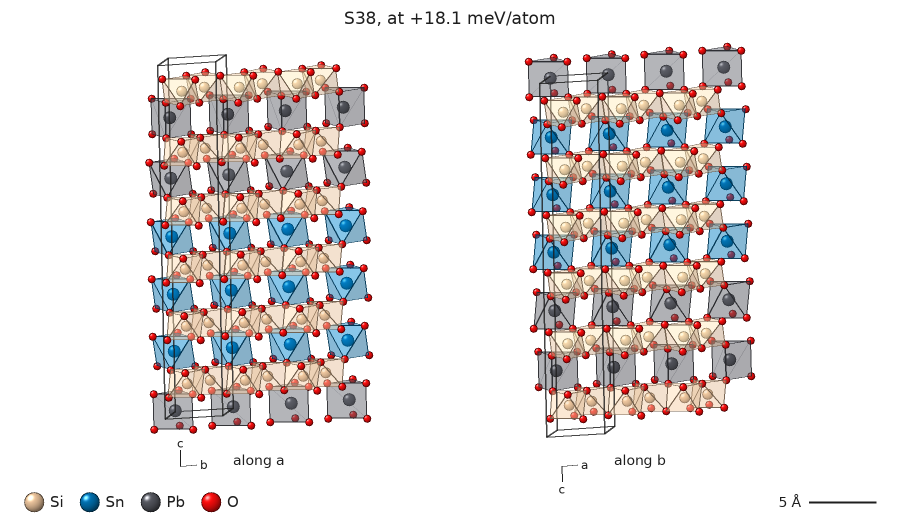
S38, at +18.1 meV/atom, seen along a (left) and along b (right), with its conventional cell outlined. Polyhedra are drawn round Si, Sn and Pb.

S39, with 54 atoms in the cell that was calculated:
Cm; a 4.655, b 8.036, c 26.736, α 90.0, β 92.6, γ 90.0
Si 4b 0.597 0.167 0.914
Si 4b 0.556 0.167 0.752
Si 4b 0.514 0.167 0.584
Si 4b 0.472 0.167 0.416
Si 4b 0.431 0.166 0.254
Si 4b 0.376 0.169 0.081
Sn 2a 0.077 0.000 0.833
Sn 2a 0.109 0.000 0.994
Sn 2a 0.952 0.000 0.335
Pb 2a 0.993 0.000 0.499
Pb 2a 0.035 0.000 0.668
Pb 2a 0.905 0.000 0.168
O 2a 0.450 0.000 0.878
O 4b 0.407 0.320 0.878
O 4b 0.361 0.686 0.716
O 2a 0.419 0.000 0.716
O 4b 0.290 0.817 0.950
O 4b 0.246 0.820 0.788
O 2a 0.740 0.000 0.951
O 2a 0.705 0.000 0.788
O 2a 0.375 0.000 0.548
O 4b 0.320 0.315 0.548
O 4b 0.783 0.180 0.380
O 2a 0.323 0.000 0.380
O 4b 0.209 0.815 0.620
O 4b 0.668 0.314 0.452
O 2a 0.653 0.000 0.620
O 2a 0.608 0.000 0.452
O 2a 0.291 0.000 0.218
O 4b 0.736 0.815 0.217
O 2a 0.471 0.000 0.043
O 4b 0.554 0.683 0.045
O 4b 0.620 0.319 0.290
O 4b 0.701 0.181 0.117
O 2a 0.580 0.000 0.290
O 2a 0.255 0.000 0.119
Si has 6 O at 1.75–1.79 Å; Sn has 6 O at 2.02–2.09 Å; Pb has 6 O at 2.13–2.20 Å.
Volume 9.25 Å³/atom. Energy +19.8 meV/atom.
By those neighbours, the Si polyhedra share edges with one another and form sheets; no two Sn share an anion; no two Pb share an anion. All the bonds between cations and anions together form a three-dimensional network.

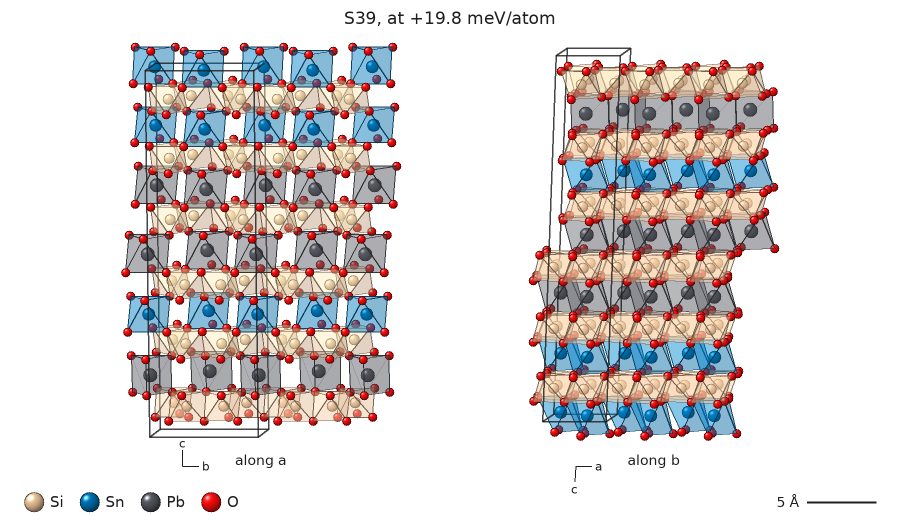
S39, at +19.8 meV/atom, seen along a (left) and along b (right), with its conventional cell outlined. Polyhedra are drawn round Si, Sn and Pb.

S41, with 54 atoms in the cell that was calculated:
Cm; a 4.648, b 8.042, c 26.734, α 90.0, β 92.4, γ 90.0
Si 4b 0.761 0.167 0.920
Si 4b 0.719 0.833 0.748
Si 4b 0.679 0.833 0.586
Si 4b 0.637 0.833 0.418
Si 4b 0.596 0.833 0.256
Si 4b 0.799 0.832 0.082
Sn 2a 0.280 0.000 0.001
Sn 2a 0.199 0.000 0.667
Sn 2a 0.117 0.000 0.337
Pb 2a 0.240 0.000 0.834
Pb 2a 0.158 0.000 0.502
Pb 2a 0.309 0.000 0.165
O 2a 0.621 0.000 0.884
O 2a 0.908 0.000 0.956
O 4b 0.567 0.684 0.884
O 2a 0.850 0.000 0.712
O 4b 0.390 0.180 0.712
O 4b 0.450 0.181 0.956
O 2a 0.598 0.000 0.784
O 4b 0.543 0.685 0.784
O 4b 0.355 0.186 0.550
O 2a 0.798 0.000 0.550
O 2a 0.769 0.000 0.383
O 4b 0.308 0.180 0.382
O 2a 0.548 0.000 0.622
O 2a 0.519 0.000 0.455
O 4b 0.507 0.680 0.622
O 4b 0.460 0.686 0.455
O 4b 0.277 0.187 0.220
O 2a 0.694 0.000 0.217
O 2a 0.651 0.000 0.047
O 4b 0.611 0.679 0.046
O 2a 0.466 0.000 0.293
O 2a 0.933 0.000 0.119
O 4b 0.425 0.678 0.291
O 4b 0.496 0.812 0.119
Si has 6 O at 1.75–1.79 Å; Sn has 6 O at 2.05–2.07 Å; Pb has 6 O at 2.10–2.22 Å.
Volume 9.24 Å³/atom. Energy +19.9 meV/atom.
By those neighbours, the Si polyhedra share edges with one another and form sheets; no two Sn share an anion; no two Pb share an anion. All the bonds between cations and anions together form a three-dimensional network.

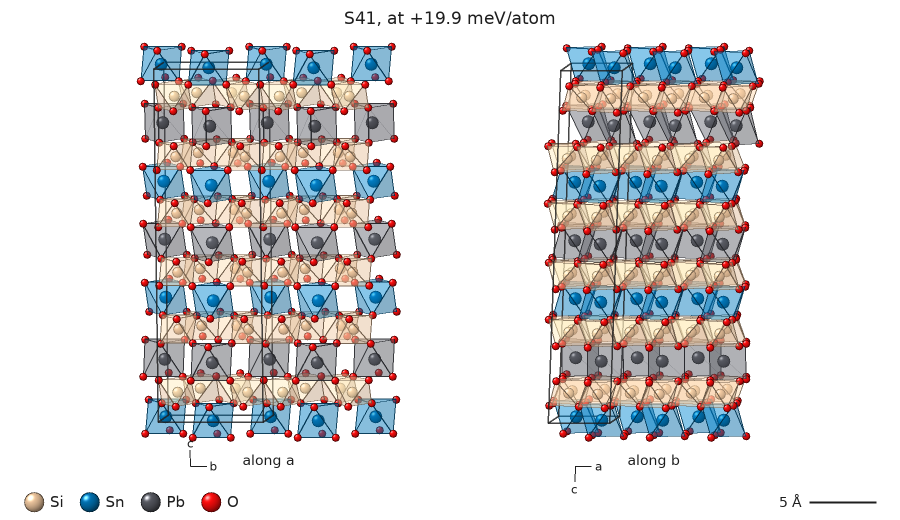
S41, at +19.9 meV/atom, seen along a (left) and along b (right), with its conventional cell outlined. Polyhedra are drawn round Si, Sn and Pb.

S175, with 36 atoms in the cell that was calculated:
P1; a 4.896, b 8.308, c 12.883, α 89.4, β 88.4, γ 87.0
Si 0.385 0.873 0.504
Si 0.887 0.372 0.494
Si 0.068 0.130 0.079
Si 0.685 0.628 0.918
Si 0.564 0.298 0.997
Si 0.869 0.041 0.580
Si 0.381 0.543 0.419
Si 0.180 0.795 0.003
Sn 0.262 0.859 0.256
Sn 0.728 0.354 0.743
Pb 0.868 0.558 0.213
Pb 0.321 0.056 0.787
O 0.626 0.488 0.005
O 0.845 0.181 0.492
O 0.345 0.681 0.505
O 0.092 0.986 0.993
O 0.757 0.205 0.081
O 0.180 0.964 0.590
O 0.194 0.397 0.452
O 0.988 0.689 0.935
O 0.848 0.802 0.292
O 0.646 0.567 0.804
O 0.810 0.444 0.605
O 0.311 0.615 0.305
O 0.321 0.304 0.705
O 0.326 0.947 0.392
O 0.164 0.068 0.190
O 0.621 0.232 0.880
O 0.785 0.111 0.694
O 0.666 0.835 0.202
O 0.125 0.328 0.796
O 0.180 0.733 0.121
O 0.685 0.897 0.547
O 0.251 0.275 0.036
O 0.480 0.782 0.946
O 0.695 0.466 0.408
Si has 4 O at 1.58–1.64 Å; Sn has 6 O at 1.95–2.14 Å; Pb has 4 O at 2.28–2.60 Å; O–O contacts of 1.50 Å.
Volume 14.53 Å³/atom. Energy +50.3 meV/atom.
By those neighbours, the Si polyhedra share corners with one another and form sheets; no two Sn share an anion; no two Pb share an anion. All the bonds between cations and anions together form a three-dimensional network.

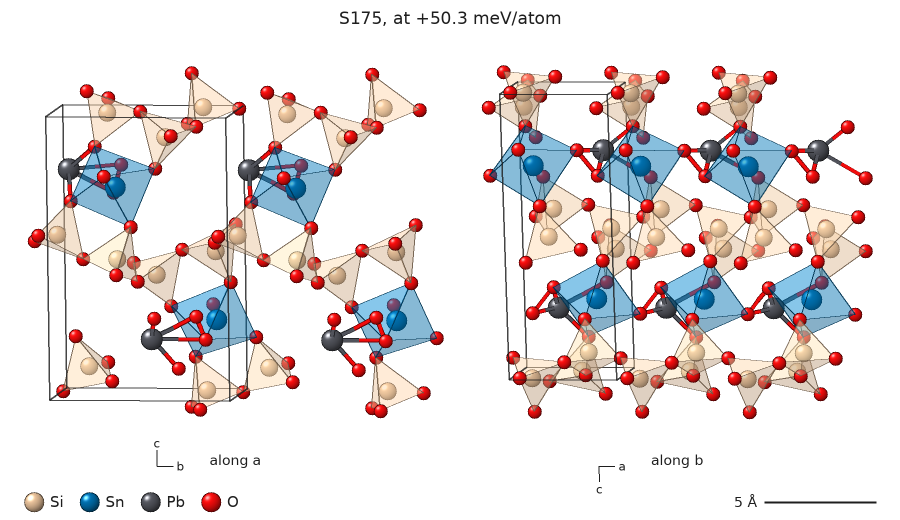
S175, at +50.3 meV/atom, seen along a (left) and along b (right), with its conventional cell outlined. Polyhedra are drawn round Si and Sn.

The lowest state's formation energy from the elements is -2.507 eV per atom. It lies at +68.5 meV/atom against the lowest mixture of the competing phases that were tried. At 0 K in this potential, Si4SnPbO12 is unstable against decomposition into SiO2, SnO2 and PbO2. In this potential, at 100, 200 and 300 K Si4SnPbO12 is unstable, and would split into PbO2, SiO2 and SnO2; at 450, 600, 750 and 900 K it is unstable, and would split into SiO2, SiPbO3, SnO2 and O2 gas.
